# Local structure and the atoms' vibrations: Na13Li5Cu4Ag2Cl24, polymorph F3

The nominal charges in Na13Li5Cu4Ag2Cl24 are Na +1, Li +1, Cu +1, Ag +1 and Cl -1.

The phonons here are calculated in the learned interatomic potential that was used for the structure search.

Total scattering and X-ray absorption fine structure see distances between atoms, blurred by vibration. Neighbours tend to move together, so the blur is less than their separate motions would give. For two atoms joined by the unit vector d, the mean square relative displacement is σ² = d·U₁·d + d·U₂·d − 2⟨(d·u₁)(d·u₂)⟩, where U is an atom's own mean square displacement and the last term is summed over all the phonons with their phases.

Polymorph F3 is an ensemble of orderings, and the values are those of ordering F3-3 (P1, 48 atoms) alone. It stands for 95% of the weight at 300 K, which is its own and that of any other orderings that weren't calculated and are assigned to it. It is periodic, so disorder among the sites isn't included.

## Polymorph F3

The phonons are the learned potential's, from a supercell of 2064 atoms and a mesh of 8×6×6 wave vectors. Distances are those of its static structure, with no thermal expansion.

### Near contacts

Each row is a set of contacts that symmetry makes equal, in the first shell of its two elements. Two elements are listed if their shortest distance is within 1.25 times the larger of their nearest-neighbour distances. A shell ends at the widest gap in their distances that begins within 1.35 times the shortest. σ² is in Å². The last column is the share of the two atoms' separate motion at 300 K that their moving together removes.

| Pair | Length (Å) | In the primitive cell | σ² at 20 K | σ² at 100 K | σ² at 200 K | σ² at 300 K | σ² at 450 K | σ² at 600 K | Correlation |
| --- | --- | --- | --- | --- | --- | --- | --- | --- | --- |
| Li–Cl | 2.433 | 1 | 0.0103 | 0.0117 | 0.0159 | 0.0212 | 0.0300 | 0.0391 | 63% |
| Li–Cl | 2.436 | 1 | 0.0106 | 0.0116 | 0.0153 | 0.0204 | 0.0287 | 0.0374 | 56% |
| Li–Cl | 2.445 | 1 | 0.0108 | 0.0118 | 0.0159 | 0.0212 | 0.0299 | 0.0390 | 58% |
| Li–Cl | 2.449 | 1 | 0.0114 | 0.0126 | 0.0170 | 0.0229 | 0.0324 | 0.0424 | 53% |
| Li–Cl | 2.450 | 1 | 0.0105 | 0.0122 | 0.0168 | 0.0226 | 0.0320 | 0.0418 | 49% |
| Li–Cl | 2.451 | 1 | 0.0126 | 0.0148 | 0.0212 | 0.0291 | 0.0418 | 0.0549 | 51% |
| Li–Cl | 2.459 | 1 | 0.0116 | 0.0127 | 0.0173 | 0.0233 | 0.0331 | 0.0432 | 47% |
| Li–Cl | 2.467 | 1 | 0.0120 | 0.0132 | 0.0181 | 0.0245 | 0.0348 | 0.0456 | 46% |
| Li–Cl | 2.503 | 1 | 0.0157 | 0.0203 | 0.0317 | 0.0449 | 0.0654 | 0.0863 | 47% |
| Li–Cl | 2.509 | 1 | 0.0153 | 0.0192 | 0.0297 | 0.0418 | 0.0608 | 0.0801 | 33% |
| Li–Cl | 2.521 | 1 | 0.0121 | 0.0148 | 0.0216 | 0.0297 | 0.0427 | 0.0561 | 35% |
| Li–Cl | 2.522 | 1 | 0.0121 | 0.0147 | 0.0213 | 0.0293 | 0.0422 | 0.0553 | 34% |
| Li–Cl | 2.554 | 1 | 0.0151 | 0.0194 | 0.0300 | 0.0423 | 0.0616 | 0.0812 | 27% |
| Li–Cl | 2.572 | 1 | 0.0154 | 0.0187 | 0.0286 | 0.0401 | 0.0582 | 0.0768 | 27% |
| Li–Cl | 2.579 | 1 | 0.0151 | 0.0188 | 0.0288 | 0.0405 | 0.0589 | 0.0776 | 28% |
| Li–Cl | 2.598 | 1 | 0.0179 | 0.0270 | 0.0450 | 0.0648 | 0.0953 | 0.1262 | 14% |
| Li–Cl | 2.607 | 1 | 0.0158 | 0.0198 | 0.0306 | 0.0432 | 0.0629 | 0.0830 | 19% |
| Li–Cl | 2.615 | 1 | 0.0163 | 0.0218 | 0.0348 | 0.0495 | 0.0723 | 0.0955 | 13% |
| Li–Cl | 2.629 | 1 | 0.0173 | 0.0233 | 0.0375 | 0.0535 | 0.0784 | 0.1037 | 16% |
| Li–Cl | 2.639 | 1 | 0.0161 | 0.0211 | 0.0333 | 0.0471 | 0.0688 | 0.0909 | 22% |
| Li–Cl | 2.642 | 1 | 0.0179 | 0.0248 | 0.0406 | 0.0581 | 0.0853 | 0.1128 | 8% |
| Li–Cl | 2.662 | 1 | 0.0191 | 0.0269 | 0.0444 | 0.0638 | 0.0938 | 0.1242 | 14% |
| Li–Cl | 2.672 | 1 | 0.0171 | 0.0226 | 0.0362 | 0.0515 | 0.0753 | 0.0995 | 9% |
| Li–Cl | 2.693 | 1 | 0.0200 | 0.0293 | 0.0493 | 0.0711 | 0.1047 | 0.1387 | 4% |
| Li–Cl | 2.767 | 1 | 0.0185 | 0.0286 | 0.0484 | 0.0698 | 0.1028 | 0.1362 | −7% |
| Li–Cl | 2.771 | 1 | 0.0205 | 0.0322 | 0.0553 | 0.0802 | 0.1184 | 0.1569 | −9% |
| Li–Cl | 3.014 | 1 | 0.0275 | 0.0568 | 0.1043 | 0.1537 | 0.2286 | 0.3039 | −44% |
| Na–Cl | 2.673 | 1 | 0.0057 | 0.0065 | 0.0094 | 0.0129 | 0.0186 | 0.0244 | 59% |
| Na–Cl | 2.690 | 1 | 0.0059 | 0.0068 | 0.0100 | 0.0138 | 0.0199 | 0.0262 | 58% |
| Na–Cl | 2.698 | 1 | 0.0060 | 0.0070 | 0.0103 | 0.0142 | 0.0206 | 0.0271 | 56% |
| Na–Cl | 2.698 | 1 | 0.0061 | 0.0073 | 0.0109 | 0.0152 | 0.0220 | 0.0289 | 59% |
| Na–Cl | 2.709 | 1 | 0.0061 | 0.0071 | 0.0105 | 0.0146 | 0.0211 | 0.0277 | 54% |
| Na–Cl | 2.710 | 1 | 0.0062 | 0.0072 | 0.0108 | 0.0150 | 0.0217 | 0.0285 | 54% |
| Na–Cl | 2.714 | 1 | 0.0061 | 0.0072 | 0.0107 | 0.0150 | 0.0217 | 0.0285 | 54% |
| Na–Cl | 2.716 | 1 | 0.0061 | 0.0072 | 0.0107 | 0.0149 | 0.0215 | 0.0283 | 53% |
| Na–Cl | 2.716 | 1 | 0.0063 | 0.0076 | 0.0116 | 0.0162 | 0.0236 | 0.0310 | 56% |
| Na–Cl | 2.717 | 1 | 0.0064 | 0.0078 | 0.0120 | 0.0168 | 0.0244 | 0.0321 | 56% |
| Na–Cl | 2.717 | 1 | 0.0063 | 0.0075 | 0.0113 | 0.0157 | 0.0228 | 0.0301 | 54% |
| Na–Cl | 2.720 | 1 | 0.0062 | 0.0073 | 0.0108 | 0.0151 | 0.0219 | 0.0288 | 53% |
| Na–Cl | 2.721 | 1 | 0.0064 | 0.0077 | 0.0118 | 0.0165 | 0.0240 | 0.0316 | 55% |
| Na–Cl | 2.724 | 1 | 0.0064 | 0.0078 | 0.0118 | 0.0166 | 0.0241 | 0.0317 | 54% |
| Na–Cl | 2.726 | 1 | 0.0062 | 0.0074 | 0.0111 | 0.0155 | 0.0224 | 0.0295 | 52% |
| Na–Cl | 2.726 | 1 | 0.0062 | 0.0074 | 0.0110 | 0.0154 | 0.0223 | 0.0294 | 53% |
| Na–Cl | 2.727 | 1 | 0.0064 | 0.0076 | 0.0116 | 0.0162 | 0.0235 | 0.0310 | 54% |
| Na–Cl | 2.731 | 1 | 0.0064 | 0.0077 | 0.0117 | 0.0165 | 0.0239 | 0.0315 | 55% |
| Na–Cl | 2.735 | 1 | 0.0064 | 0.0076 | 0.0115 | 0.0161 | 0.0234 | 0.0309 | 53% |
| Na–Cl | 2.737 | 1 | 0.0066 | 0.0080 | 0.0122 | 0.0171 | 0.0248 | 0.0327 | 51% |
| Na–Cl | 2.738 | 1 | 0.0065 | 0.0079 | 0.0121 | 0.0171 | 0.0248 | 0.0327 | 55% |
| Na–Cl | 2.740 | 1 | 0.0066 | 0.0080 | 0.0122 | 0.0171 | 0.0249 | 0.0329 | 55% |
| Na–Cl | 2.740 | 1 | 0.0066 | 0.0080 | 0.0122 | 0.0172 | 0.0250 | 0.0330 | 50% |
| Na–Cl | 2.740 | 1 | 0.0064 | 0.0077 | 0.0117 | 0.0164 | 0.0238 | 0.0314 | 51% |
| Na–Cl | 2.742 | 1 | 0.0065 | 0.0080 | 0.0122 | 0.0171 | 0.0249 | 0.0328 | 53% |
| Na–Cl | 2.745 | 1 | 0.0065 | 0.0079 | 0.0120 | 0.0168 | 0.0245 | 0.0322 | 51% |
| Na–Cl | 2.748 | 1 | 0.0066 | 0.0079 | 0.0120 | 0.0168 | 0.0245 | 0.0323 | 50% |
| Na–Cl | 2.749 | 1 | 0.0075 | 0.0106 | 0.0173 | 0.0248 | 0.0365 | 0.0482 | 61% |
| Na–Cl | 2.749 | 1 | 0.0066 | 0.0081 | 0.0125 | 0.0175 | 0.0255 | 0.0336 | 51% |
| Na–Cl | 2.754 | 1 | 0.0067 | 0.0081 | 0.0124 | 0.0175 | 0.0255 | 0.0336 | 51% |
| Na–Cl | 2.755 | 1 | 0.0066 | 0.0079 | 0.0121 | 0.0170 | 0.0247 | 0.0325 | 49% |
| Na–Cl | 2.757 | 1 | 0.0067 | 0.0082 | 0.0127 | 0.0179 | 0.0261 | 0.0345 | 52% |
| Na–Cl | 2.759 | 1 | 0.0067 | 0.0081 | 0.0125 | 0.0176 | 0.0256 | 0.0338 | 52% |
| Na–Cl | 2.764 | 1 | 0.0067 | 0.0082 | 0.0126 | 0.0178 | 0.0259 | 0.0342 | 51% |
| Na–Cl | 2.766 | 1 | 0.0069 | 0.0086 | 0.0133 | 0.0188 | 0.0274 | 0.0362 | 52% |
| Na–Cl | 2.766 | 1 | 0.0070 | 0.0088 | 0.0138 | 0.0196 | 0.0286 | 0.0377 | 51% |
| Na–Cl | 2.767 | 1 | 0.0069 | 0.0087 | 0.0135 | 0.0191 | 0.0279 | 0.0368 | 50% |
| Na–Cl | 2.770 | 1 | 0.0068 | 0.0083 | 0.0128 | 0.0181 | 0.0263 | 0.0347 | 47% |
| Na–Cl | 2.771 | 1 | 0.0072 | 0.0091 | 0.0145 | 0.0205 | 0.0300 | 0.0396 | 50% |
| Na–Cl | 2.777 | 1 | 0.0070 | 0.0088 | 0.0138 | 0.0195 | 0.0285 | 0.0376 | 48% |
| Na–Cl | 2.777 | 1 | 0.0071 | 0.0088 | 0.0137 | 0.0194 | 0.0284 | 0.0374 | 51% |
| Na–Cl | 2.777 | 1 | 0.0070 | 0.0087 | 0.0135 | 0.0191 | 0.0278 | 0.0367 | 48% |
| Na–Cl | 2.777 | 1 | 0.0070 | 0.0088 | 0.0139 | 0.0197 | 0.0287 | 0.0379 | 53% |
| Na–Cl | 2.777 | 1 | 0.0073 | 0.0091 | 0.0144 | 0.0204 | 0.0299 | 0.0395 | 48% |
| Na–Cl | 2.779 | 1 | 0.0073 | 0.0093 | 0.0148 | 0.0210 | 0.0307 | 0.0406 | 49% |
| Na–Cl | 2.780 | 1 | 0.0071 | 0.0089 | 0.0139 | 0.0197 | 0.0287 | 0.0379 | 48% |
| Na–Cl | 2.781 | 1 | 0.0074 | 0.0094 | 0.0149 | 0.0211 | 0.0309 | 0.0408 | 48% |
| Na–Cl | 2.783 | 1 | 0.0069 | 0.0087 | 0.0135 | 0.0191 | 0.0279 | 0.0368 | 49% |
| Na–Cl | 2.785 | 1 | 0.0071 | 0.0089 | 0.0139 | 0.0197 | 0.0287 | 0.0380 | 47% |
| Na–Cl | 2.785 | 1 | 0.0070 | 0.0088 | 0.0138 | 0.0196 | 0.0286 | 0.0377 | 49% |
| Na–Cl | 2.785 | 1 | 0.0072 | 0.0093 | 0.0147 | 0.0209 | 0.0305 | 0.0403 | 52% |
| Na–Cl | 2.786 | 1 | 0.0071 | 0.0089 | 0.0139 | 0.0197 | 0.0287 | 0.0379 | 49% |
| Na–Cl | 2.789 | 1 | 0.0072 | 0.0091 | 0.0144 | 0.0205 | 0.0299 | 0.0395 | 47% |
| Na–Cl | 2.790 | 1 | 0.0073 | 0.0097 | 0.0155 | 0.0221 | 0.0323 | 0.0427 | 50% |
| Na–Cl | 2.791 | 1 | 0.0075 | 0.0098 | 0.0157 | 0.0223 | 0.0327 | 0.0433 | 48% |
| Na–Cl | 2.792 | 1 | 0.0076 | 0.0098 | 0.0156 | 0.0223 | 0.0326 | 0.0431 | 48% |
| Na–Cl | 2.792 | 1 | 0.0072 | 0.0090 | 0.0142 | 0.0201 | 0.0294 | 0.0388 | 45% |
| Na–Cl | 2.793 | 1 | 0.0076 | 0.0098 | 0.0157 | 0.0224 | 0.0328 | 0.0434 | 50% |
| Na–Cl | 2.795 | 1 | 0.0075 | 0.0097 | 0.0155 | 0.0221 | 0.0323 | 0.0427 | 48% |
| Na–Cl | 2.797 | 1 | 0.0077 | 0.0101 | 0.0163 | 0.0233 | 0.0341 | 0.0451 | 46% |
| Na–Cl | 2.800 | 1 | 0.0078 | 0.0101 | 0.0164 | 0.0234 | 0.0343 | 0.0454 | 48% |
| Na–Cl | 2.801 | 1 | 0.0074 | 0.0096 | 0.0153 | 0.0217 | 0.0318 | 0.0421 | 47% |
| Na–Cl | 2.805 | 1 | 0.0074 | 0.0095 | 0.0150 | 0.0214 | 0.0313 | 0.0414 | 46% |
| Na–Cl | 2.806 | 1 | 0.0076 | 0.0100 | 0.0161 | 0.0230 | 0.0337 | 0.0446 | 45% |
| Na–Cl | 2.811 | 1 | 0.0076 | 0.0099 | 0.0159 | 0.0227 | 0.0332 | 0.0439 | 47% |
| Na–Cl | 2.814 | 1 | 0.0077 | 0.0100 | 0.0160 | 0.0229 | 0.0335 | 0.0443 | 43% |
| Na–Cl | 2.819 | 1 | 0.0076 | 0.0099 | 0.0158 | 0.0226 | 0.0331 | 0.0438 | 43% |
| Na–Cl | 2.826 | 1 | 0.0082 | 0.0111 | 0.0182 | 0.0261 | 0.0384 | 0.0508 | 45% |
| Na–Cl | 2.837 | 1 | 0.0079 | 0.0105 | 0.0172 | 0.0246 | 0.0361 | 0.0478 | 43% |
| Na–Cl | 2.838 | 1 | 0.0080 | 0.0110 | 0.0182 | 0.0261 | 0.0384 | 0.0508 | 43% |
| Na–Cl | 2.839 | 1 | 0.0086 | 0.0119 | 0.0198 | 0.0285 | 0.0419 | 0.0556 | 42% |
| Na–Cl | 2.842 | 1 | 0.0086 | 0.0121 | 0.0203 | 0.0293 | 0.0432 | 0.0572 | 46% |
| Na–Cl | 2.850 | 1 | 0.0086 | 0.0119 | 0.0199 | 0.0287 | 0.0422 | 0.0559 | 42% |
| Na–Cl | 2.850 | 1 | 0.0083 | 0.0112 | 0.0185 | 0.0265 | 0.0390 | 0.0516 | 41% |
| Na–Cl | 2.853 | 1 | 0.0088 | 0.0123 | 0.0207 | 0.0299 | 0.0440 | 0.0583 | 38% |
| Na–Cl | 2.855 | 1 | 0.0084 | 0.0115 | 0.0190 | 0.0273 | 0.0401 | 0.0531 | 42% |
| Na–Cl | 2.869 | 1 | 0.0093 | 0.0137 | 0.0234 | 0.0339 | 0.0500 | 0.0663 | 39% |
| Na–Cl | 2.916 | 1 | 0.0098 | 0.0146 | 0.0251 | 0.0365 | 0.0539 | 0.0715 | 32% |
| Cu–Cl | 2.223 | 1 | 0.0029 | 0.0034 | 0.0049 | 0.0066 | 0.0095 | 0.0124 | 83% |
| Cu–Cl | 2.223 | 1 | 0.0029 | 0.0034 | 0.0048 | 0.0065 | 0.0092 | 0.0121 | 84% |
| Cu–Cl | 2.252 | 1 | 0.0031 | 0.0037 | 0.0054 | 0.0074 | 0.0106 | 0.0139 | 82% |
| Cu–Cl | 2.260 | 1 | 0.0033 | 0.0040 | 0.0060 | 0.0083 | 0.0120 | 0.0157 | 80% |
| Cu–Cl | 2.267 | 1 | 0.0033 | 0.0040 | 0.0059 | 0.0081 | 0.0117 | 0.0154 | 81% |
| Cu–Cl | 2.267 | 1 | 0.0036 | 0.0055 | 0.0089 | 0.0127 | 0.0186 | 0.0246 | 74% |
| Cu–Cl | 2.269 | 1 | 0.0033 | 0.0042 | 0.0062 | 0.0086 | 0.0125 | 0.0164 | 80% |
| Cu–Cl | 2.274 | 1 | 0.0037 | 0.0056 | 0.0090 | 0.0128 | 0.0187 | 0.0246 | 73% |
| Ag–Cl | 2.549 | 1 | 0.0037 | 0.0049 | 0.0079 | 0.0112 | 0.0164 | 0.0217 | 75% |
| Ag–Cl | 2.599 | 1 | 0.0039 | 0.0056 | 0.0092 | 0.0132 | 0.0194 | 0.0257 | 68% |
| Ag–Cl | 2.714 | 1 | 0.0049 | 0.0085 | 0.0149 | 0.0217 | 0.0322 | 0.0427 | 60% |
| Ag–Cl | 2.714 | 1 | 0.0048 | 0.0077 | 0.0133 | 0.0193 | 0.0285 | 0.0379 | 61% |
| Ag–Cl | 2.720 | 1 | 0.0047 | 0.0073 | 0.0125 | 0.0182 | 0.0269 | 0.0357 | 53% |
| Ag–Cl | 2.721 | 1 | 0.0048 | 0.0073 | 0.0125 | 0.0181 | 0.0268 | 0.0355 | 56% |
| Ag–Cl | 2.758 | 1 | 0.0051 | 0.0087 | 0.0154 | 0.0225 | 0.0333 | 0.0443 | 51% |
| Ag–Cl | 2.763 | 1 | 0.0053 | 0.0088 | 0.0156 | 0.0228 | 0.0338 | 0.0448 | 51% |
| Ag–Cl | 2.845 | 1 | 0.0064 | 0.0123 | 0.0225 | 0.0332 | 0.0494 | 0.0657 | 37% |
| Ag–Cl | 2.864 | 1 | 0.0063 | 0.0120 | 0.0219 | 0.0322 | 0.0479 | 0.0637 | 42% |
| Ag–Cl | 2.890 | 1 | 0.0063 | 0.0123 | 0.0225 | 0.0332 | 0.0493 | 0.0656 | 34% |
| Ag–Cl | 3.301 | 1 | 0.0078 | 0.0200 | 0.0380 | 0.0564 | 0.0842 | 0.1121 | 6% |

Where a shell is narrow, a measurement sees its thermal σ² and the static variance of its lengths added together. By kind, and split at any gap of over 0.2 Å, these are:

| Pair | Contacts in the primitive cell | Mean length (Å) | Static variance (Å²) | Thermal σ² at 20 K (Å²) | At 300 K | Range of lengths (Å) | Range of σ² at 300 K |
| --- | --- | --- | --- | --- | --- | --- | --- |
| Li–Cl from 2.43 Å | 26 | 2.563 | 0.0101 | 0.0149 | 0.0425 | 2.433 to 2.771 | 0.0204 to 0.0802 |
| Li–Cl from 3.01 Å | 1 | 3.014 | 0.0000 | 0.0275 | 0.1537 | 3.014 to 3.014 | 0.1537 to 0.1537 |
| Na–Cl | 78 | 2.771 | 0.0022 | 0.0071 | 0.0200 | 2.673 to 2.916 | 0.0129 to 0.0365 |
| Cu–Cl | 8 | 2.254 | 0.0004 | 0.0033 | 0.0089 | 2.223 to 2.274 | 0.0065 to 0.0128 |
| Ag–Cl from 2.55 Å | 11 | 2.740 | 0.0098 | 0.0051 | 0.0223 | 2.549 to 2.890 | 0.0112 to 0.0332 |
| Ag–Cl from 3.30 Å | 1 | 3.301 | 0.0000 | 0.0078 | 0.0564 | 3.301 to 3.301 | 0.0564 to 0.0564 |

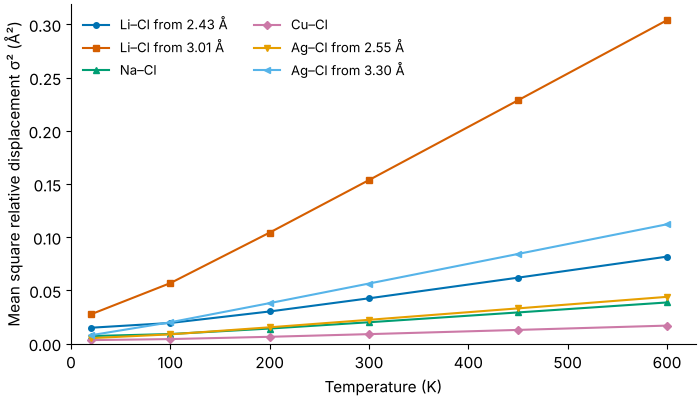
The mean σ² of each kind of near contact in F3. A stiff bond has a small value that rises slowly.

### Pair distribution

Every pair within 13.5 Å adds a Gaussian of variance σ² at its distance. With ρᵢⱼ(r) the pairs of two elements per Å and per atom, each counted from both of its atoms, ρ the atoms per Å³ and w an element's weight, G(r) = Σ wᵢ·wⱼ·ρᵢⱼ(r)/(⟨w⟩²·r) − 4πr·ρ. Here ρ = 1/20.406. For X-rays w is taken as the atomic number, and for neutrons it is the natural element's scattering length in pymatgen's table. That length is negative for Li, whose pairs with the other elements give negative peaks. At 300 K, in 1/Å²:

| r (Å) | X-rays | neutrons |
| --- | --- | --- |
| 1.20 | −0.74 | −0.74 |
| 1.30 | −0.80 | −0.80 |
| 1.40 | −0.86 | −0.86 |
| 1.50 | −0.92 | −0.92 |
| 1.60 | −0.98 | −0.98 |
| 1.70 | −1.04 | −1.04 |
| 1.80 | −1.10 | −1.10 |
| 1.90 | −1.15 | −1.15 |
| 2.00 | −1.16 | −1.18 |
| 2.10 | −0.88 | −0.95 |
| 2.20 | −0.14 | −0.35 |
| 2.30 | −0.07 | −0.46 |
| 2.40 | −0.42 | −1.01 |
| 2.50 | 0.05 | −0.73 |
| 2.60 | 1.19 | 0.38 |
| 2.70 | 2.08 | 1.44 |
| 2.80 | 1.78 | 1.34 |
| 2.90 | 0.52 | 0.22 |
| 3.00 | −0.66 | −0.88 |
| 3.10 | −1.27 | −1.45 |
| 3.20 | −1.44 | −1.60 |
| 3.30 | −1.29 | −1.39 |
| 3.40 | −0.81 | −0.72 |
| 3.50 | 0.04 | 0.46 |
| 3.60 | 1.12 | 1.89 |
| 3.70 | 2.10 | 3.12 |
| 3.80 | 2.64 | 3.77 |
| 3.90 | 2.48 | 3.54 |
| 4.00 | 1.66 | 2.46 |
| 4.10 | 0.61 | 1.05 |
| 4.20 | −0.22 | −0.05 |
| 4.30 | −0.61 | −0.57 |
| 4.40 | −0.68 | −0.69 |
| 4.50 | −0.68 | −0.79 |
| 4.60 | −0.67 | −0.93 |
| 4.70 | −0.68 | −1.02 |
| 4.80 | −0.76 | −1.14 |
| 4.90 | −0.96 | −1.33 |
| 5.00 | −1.25 | −1.57 |
| 5.10 | −1.54 | −1.79 |
| 5.20 | −1.66 | −1.82 |
| 5.30 | −1.49 | −1.51 |
| 5.40 | −1.12 | −0.98 |
| 5.50 | −0.80 | −0.64 |
| 5.60 | −0.64 | −0.67 |
| 5.70 | −0.42 | −0.78 |
| 5.80 | 0.12 | −0.55 |
| 5.90 | 1.01 | 0.15 |
| 6.00 | 1.95 | 1.10 |
| 6.10 | 2.51 | 1.87 |
| 6.20 | 2.50 | 2.19 |
| 6.30 | 2.16 | 2.15 |
| 6.40 | 1.84 | 2.03 |
| 6.50 | 1.69 | 1.94 |
| 6.60 | 1.53 | 1.81 |
| 6.70 | 1.16 | 1.51 |
| 6.80 | 0.49 | 1.00 |
| 6.90 | −0.38 | 0.29 |
| 7.00 | −1.28 | −0.51 |
| 7.10 | −2.05 | −1.30 |
| 7.20 | −2.57 | −1.92 |
| 7.30 | −2.78 | −2.23 |
| 7.40 | −2.66 | −2.18 |
| 7.50 | −2.26 | −1.82 |
| 7.60 | −1.68 | −1.28 |
| 7.70 | −1.08 | −0.78 |
| 7.80 | −0.55 | −0.43 |
| 7.90 | −0.06 | −0.19 |
| 8.00 | 0.49 | 0.10 |

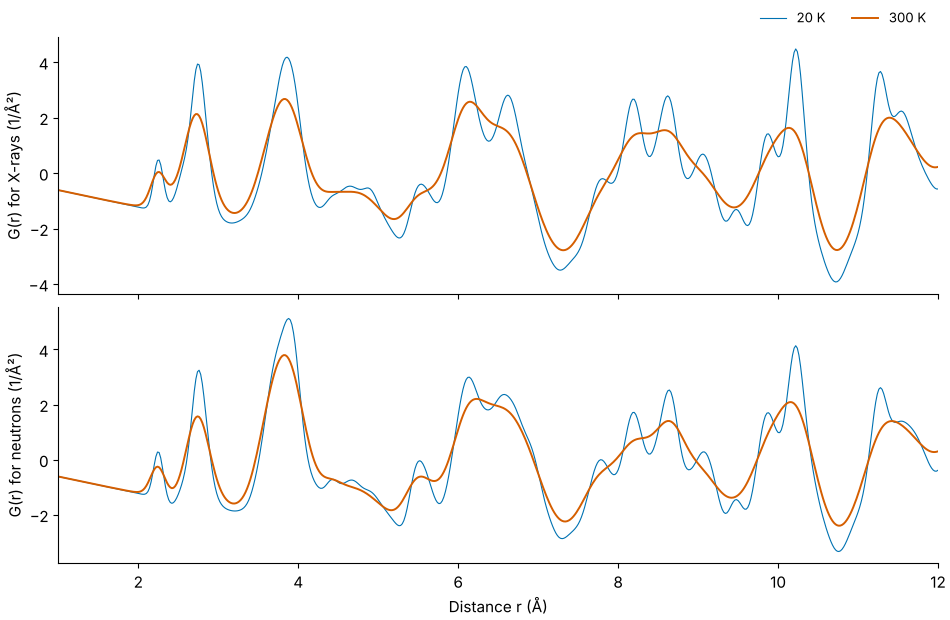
The reduced pair distribution function of F3 at 20 and 300 K, weighted for X-rays and for neutrons. The peaks' widths come from harmonic vibration alone, with no instrument's blur.

### Kinetic energies and isotopes

An atom's kinetic energy K is half of its share of every mode's energy, and its mean force constant is its mass times its mean square angular frequency. K exceeds the classical 3kT/2 by an amount that, when hot, goes as the force constant over the mass, so among one element's sites the stiffest draws the heavy isotopes most. Modes too soft to count elsewhere are given their classical energy here. For a nominal isotope one unit heavier than the element's mean mass m, whether or not it has one, ln β = (K/kT − 3/2)/(m + 1), to first order in the mass. For the first site below at 300 K that is (43.761/25.852 − 1.5)/(6.94 + 1) = 24.27×10⁻³. Between two phases at equilibrium the difference of their 1000 ln β is the vibrational part of the fractionation, per thousand. In the heaviest elements the nucleus's size matters more.

| Element | Atoms | Nearest neighbour (Å) | K at 20 K (meV) | K at 300 K | K at 600 K | Force constant (N/m) | 1000 ln β at 300 K | At 600 K |
| --- | --- | --- | --- | --- | --- | --- | --- | --- |
| Li | 1 | 2.445 | 23.694 | 43.761 | 80.104 | 28 | 24.27 | 6.21 |
| Li | 1 | 2.554 | 18.496 | 41.866 | 79.123 | 17 | 15.05 | 3.82 |
| Li | 1 | 2.579 | 19.549 | 42.216 | 79.303 | 19 | 16.75 | 4.26 |
| Li | 1 | 2.433 | 23.472 | 43.791 | 80.123 | 28 | 24.42 | 6.25 |
| Li | 1 | 2.436 | 23.138 | 43.586 | 80.014 | 27 | 23.42 | 5.99 |
| Na | 1 | 2.710 | 15.667 | 41.050 | 78.705 | 42 | 3.66 | 0.93 |
| Na | 1 | 2.717 | 15.374 | 40.960 | 78.659 | 40 | 3.52 | 0.89 |
| Na | 1 | 2.716 | 14.563 | 40.763 | 78.559 | 37 | 3.20 | 0.81 |
| Na | 1 | 2.721 | 15.412 | 40.968 | 78.663 | 41 | 3.53 | 0.89 |
| Na | 1 | 2.690 | 14.991 | 40.910 | 78.634 | 39 | 3.44 | 0.87 |
| Na | 1 | 2.709 | 15.126 | 40.911 | 78.635 | 39 | 3.44 | 0.87 |
| Na | 1 | 2.698 | 15.217 | 40.939 | 78.649 | 40 | 3.49 | 0.88 |
| Na | 1 | 2.698 | 15.301 | 40.941 | 78.649 | 40 | 3.49 | 0.88 |
| Na | 1 | 2.748 | 14.908 | 40.827 | 78.591 | 38 | 3.30 | 0.83 |
| Na | 1 | 2.673 | 15.035 | 40.917 | 78.638 | 40 | 3.45 | 0.87 |
| Na | 1 | 2.716 | 15.096 | 40.893 | 78.625 | 39 | 3.41 | 0.86 |
| Na | 1 | 2.714 | 14.514 | 40.755 | 78.555 | 37 | 3.19 | 0.81 |
| Na | 1 | 2.717 | 15.244 | 40.936 | 78.647 | 40 | 3.48 | 0.88 |
| Cl | 1 | 2.252 | 14.870 | 40.989 | 78.677 | 63 | 2.35 | 0.59 |
| Cl | 1 | 2.572 | 13.439 | 40.492 | 78.421 | 49 | 1.82 | 0.46 |
| Cl | 1 | 2.522 | 12.945 | 40.367 | 78.358 | 45 | 1.69 | 0.43 |
| Cl | 1 | 2.223 | 15.237 | 41.122 | 78.746 | 67 | 2.49 | 0.63 |
| Cl | 1 | 2.509 | 13.127 | 40.423 | 78.386 | 47 | 1.75 | 0.44 |
| Cl | 1 | 2.274 | 14.780 | 40.922 | 78.642 | 61 | 2.28 | 0.58 |
| Cl | 1 | 2.549 | 13.916 | 40.693 | 78.524 | 55 | 2.03 | 0.51 |
| Cl | 1 | 2.720 | 14.001 | 40.601 | 78.476 | 52 | 1.93 | 0.49 |
| Cl | 1 | 2.436 | 12.801 | 40.367 | 78.359 | 45 | 1.69 | 0.43 |
| Cl | 1 | 2.503 | 13.881 | 40.617 | 78.485 | 52 | 1.95 | 0.49 |
| Cl | 1 | 2.269 | 13.816 | 40.734 | 78.547 | 56 | 2.08 | 0.53 |
| Cl | 1 | 2.533 | 14.045 | 40.636 | 78.494 | 53 | 1.97 | 0.50 |
| Cl | 1 | 2.445 | 13.752 | 40.614 | 78.484 | 52 | 1.95 | 0.49 |
| Cl | 1 | 2.459 | 14.202 | 40.676 | 78.515 | 54 | 2.01 | 0.51 |
| Cl | 1 | 2.260 | 13.976 | 40.797 | 78.579 | 58 | 2.14 | 0.54 |
| Cl | 1 | 2.726 | 13.909 | 40.578 | 78.465 | 51 | 1.91 | 0.48 |
| Cl | 1 | 2.451 | 12.758 | 40.345 | 78.347 | 45 | 1.66 | 0.42 |
| Cl | 1 | 2.598 | 13.246 | 40.544 | 78.449 | 50 | 1.87 | 0.47 |
| Cl | 1 | 2.433 | 13.603 | 40.585 | 78.470 | 52 | 1.92 | 0.48 |
| Cl | 1 | 2.223 | 15.519 | 41.175 | 78.772 | 69 | 2.54 | 0.65 |
| Cl | 1 | 2.267 | 14.664 | 40.932 | 78.647 | 62 | 2.29 | 0.58 |
| Cl | 1 | 2.267 | 14.282 | 40.811 | 78.585 | 58 | 2.16 | 0.55 |
| Cl | 1 | 2.521 | 13.210 | 40.428 | 78.389 | 47 | 1.75 | 0.44 |
| Cl | 1 | 2.672 | 13.655 | 40.540 | 78.446 | 50 | 1.87 | 0.47 |
| Cu | 1 | 2.223 | 8.422 | 40.030 | 78.197 | 65 | 0.75 | 0.19 |
| Cu | 1 | 2.267 | 8.002 | 39.750 | 78.050 | 50 | 0.58 | 0.15 |
| Cu | 1 | 2.267 | 8.711 | 39.834 | 78.093 | 54 | 0.63 | 0.16 |
| Cu | 1 | 2.252 | 8.693 | 39.879 | 78.116 | 57 | 0.66 | 0.17 |
| Ag | 1 | 2.549 | 6.525 | 39.287 | 77.813 | 44 | 0.18 | 0.05 |
| Ag | 1 | 2.714 | 6.312 | 39.193 | 77.764 | 36 | 0.15 | 0.04 |

## Limits

As a test, six supercells were drawn from the harmonic phonons' own distribution of displacements, with zero-point motion. This is the rms force that the harmonic constants miss in them, as a share of the whole, at the first of 100, 300 and 600 K where it passes 40%. The test's supercell is smaller than the phonons', and has harmonic constants of its own. A large share need not shift an element's mean frequency much.

| T (K) | All atoms of F3 | Li | Na | Cl | Cu | Ag |
| --- | --- | --- | --- | --- | --- | --- |
| 100 | 34% | 46% | 25% | 34% | 40% | 33% |
| 300 | 77% | 65% | 39% | 76% | 93% | 54% |

The motion is harmonic, so the peaks are symmetric. These values have no error bar of their own. For these phonons DFT's structure of F3 was relaxed afresh in the learned potential, which changed it by 1.5% in volume and up to 0.55 Å in an atom's place. The phonons are those of the result, which can differ from the search's structure too. In F3 77% of the rms force at 300 K isn't harmonic, so its values at that temperature and above are rough. For Li in F3 46% of the rms force isn't harmonic at 100 K, so that element's motion is rough from there. No separate long-range electric term is added to the phonons, so the splitting of longitudinal from transverse optical modes is missing at Γ and rough near it.
